# Work function: TbNd2Zr3, polymorph F1

The slabs' levels are VASP's, in r²SCAN+rVV10.

TbNd2Zr3 is treated as an alloy, with no charges.

## Set-up

The slabs are cut from F1-1, the ordering of polymorph F1 that stands for the most weight at 300 K, 99%. The slabs are those of the surface energies, with the same indices.

As it is calculated here, without spin or U, the crystal is a metal, so it has a work function and no band edges. That is the energy from the Fermi level to the vacuum just outside a face.

## The (100) face

The slab has 24 atoms in 1 repeat of the crystal, and as cut is 21.6 Å thick. No thicker one was run in DFT.

This is VASP's electrostatic energy of an electron, averaged over planes, on the slab's own zero. Each pair is a height above the slab's middle in Å and the energy in eV.

```
−18.07 5.395; −17.57 5.395; −17.07 5.395; −16.57 5.395; −16.07 5.394; −15.57 5.393; −15.07 5.390; −14.57 5.380; −14.07 5.353; −13.57 5.278; −13.07 5.079; −12.57 4.573; −12.07 3.321; −11.57 0.646; −11.07 −2.127; −10.57 −2.813; −10.07 −0.858; −9.57 0.996; −9.07 −0.055; −8.57 −2.150; −8.07 −2.062; −7.57 0.142; −7.07 1.638; −6.57 0.298; −6.07 −1.430; −5.57 −1.535; −5.07 −0.593; −4.57 −2.756; −4.07 −8.498; −3.57 −6.884; −3.07 −4.761; −2.57 −8.908; −2.07 −6.610; −1.57 −3.095; −1.07 −7.687; −0.57 −7.933; −0.07 −3.348; 0.43 −6.627; 0.93 −8.716; 1.43 −3.878; 1.93 −5.104; 2.43 −9.214; 2.93 −5.802; 3.43 −5.622; 3.93 −8.994; 4.43 −4.418; 4.93 −0.598; 5.43 −1.283; 5.93 −1.651; 6.43 −0.238; 6.93 1.484; 7.43 0.748; 7.93 −1.582; 8.43 −2.421; 8.93 −0.669; 9.43 1.015; 9.93 −0.199; 10.43 −2.477; 10.93 −2.606; 11.43 −0.170; 11.93 2.737; 12.43 4.342; 12.93 4.985; 13.43 5.241; 13.93 5.340; 14.43 5.375; 14.93 5.388; 15.43 5.392; 15.93 5.394; 16.43 5.394; 16.93 5.395; 17.43 5.395; 17.93 5.395
```

The vacuum level, read 1.5 Å from the cell's edge, is 5.395 eV. It changes by 0.001 eV over the next 0.7 Å inward.

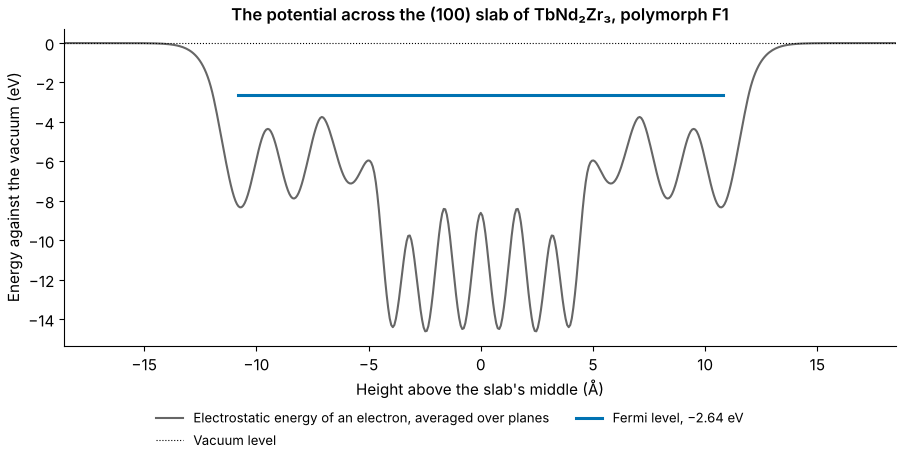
The potential across the (100) slab in r²SCAN+rVV10, with its Fermi level.

At each point of the relaxation the driver returned the mean vacuum level and the Fermi level, in eV.

| Point | Vacuum | Fermi level | Difference |
| --- | --- | --- | --- |
| 1 | 5.393 | 2.752 | 2.641 |
| 2 | 5.395 | 2.751 | 2.644 |

```
 E-fermi :   2.7512     XC(G=0):  -7.6517     alpha+bet : -8.0492
```

The slab's Fermi level is 2.751 eV, so its work function is 2.64 eV.

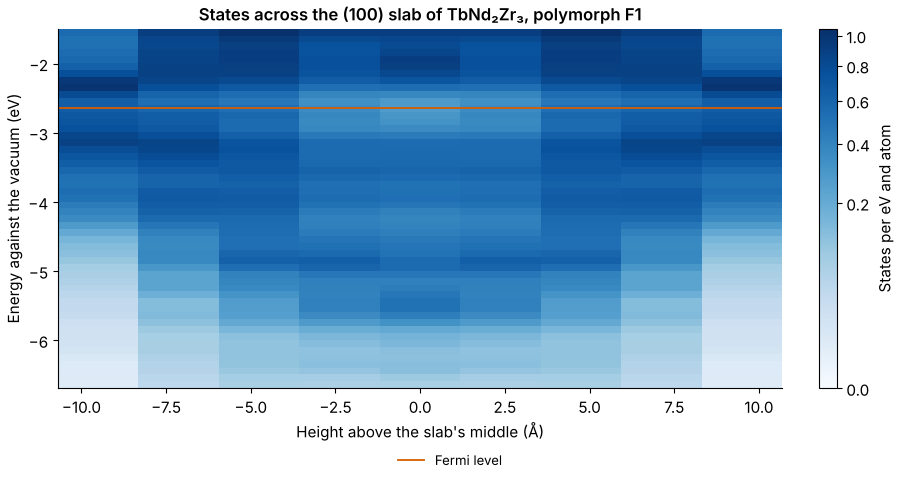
The density of states in slices across the (100) slab in r²SCAN+rVV10, counting only what lies within the atoms' spheres, with each atom shared between its two nearest slices. It comes from a 10×9×1 mesh with each level broadened by a Gaussian of 0.1 eV, so edges are blurred and a wide band can show false dips. The colour scale is stretched at its low end, so that faint states show.

## The (001) face

The slab has 72 atoms in 3 repeats of the crystal, and as cut is 13.0 Å thick. No thicker one was run in DFT.

This is VASP's electrostatic energy of an electron, averaged over planes, on the slab's own zero. Each pair is a height above the slab's middle in Å and the energy in eV.

```
−13.75 5.047; −13.25 5.047; −12.75 5.047; −12.25 5.047; −11.75 5.047; −11.25 5.045; −10.75 5.041; −10.25 5.030; −9.75 4.996; −9.25 4.899; −8.75 4.634; −8.25 3.941; −7.75 2.197; −7.25 −1.848; −6.75 −8.273; −6.25 −9.308; −5.75 −3.177; −5.25 0.569; −4.75 −1.598; −4.25 −7.961; −3.75 −9.010; −3.25 −2.890; −2.75 1.086; −2.25 −0.235; −1.75 −6.280; −1.25 −9.949; −0.75 −4.989; −0.25 0.349; 0.25 0.384; 0.75 −4.897; 1.25 −9.925; 1.75 −6.369; 2.25 −0.284; 2.75 1.104; 3.25 −2.804; 3.75 −8.953; 4.25 −8.033; 4.75 −1.668; 5.25 0.579; 5.75 −3.090; 6.25 −9.253; 6.75 −8.345; 7.25 −1.926; 7.75 2.162; 8.25 3.927; 8.75 4.628; 9.25 4.897; 9.75 4.995; 10.25 5.029; 10.75 5.041; 11.25 5.045; 11.75 5.047; 12.25 5.047; 12.75 5.047; 13.25 5.047; 13.75 5.047
```

The vacuum level, read 1.5 Å from the cell's edge, is 5.047 eV. It changes by 0.000 eV over the next 0.7 Å inward.

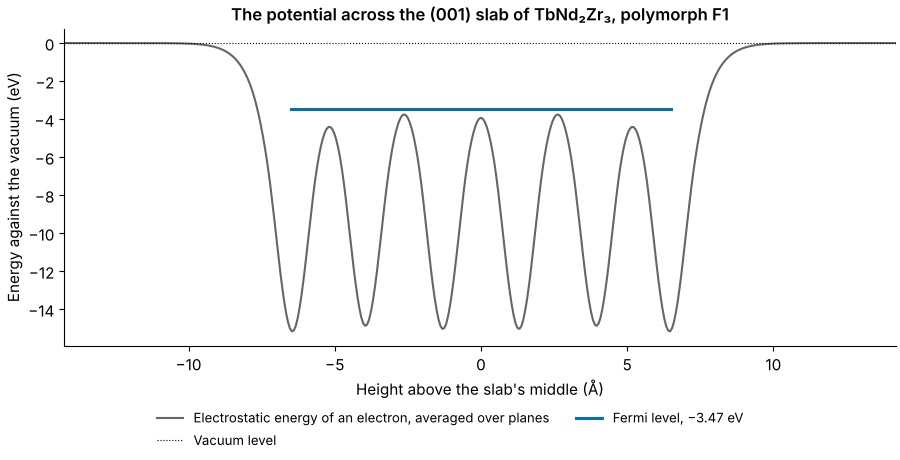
The potential across the (001) slab in r²SCAN+rVV10, with its Fermi level.

At each point of the relaxation the driver returned the mean vacuum level and the Fermi level, in eV.

| Point | Vacuum | Fermi level | Difference |
| --- | --- | --- | --- |
| 1 | 5.018 | 1.591 | 3.427 |
| 2 | 5.047 | 1.581 | 3.466 |

```
 E-fermi :   1.5808     XC(G=0):  -6.6946     alpha+bet : -6.7677
```

The slab's Fermi level is 1.581 eV, so its work function is 3.47 eV.

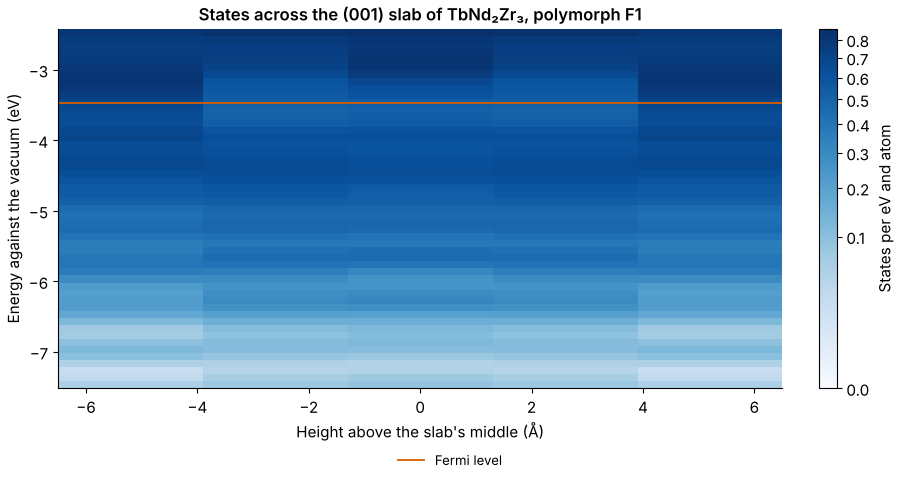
The density of states in slices across the (001) slab in r²SCAN+rVV10, counting only what lies within the atoms' spheres, with each atom shared between its two nearest slices. It comes from a 6×2×1 mesh with each level broadened by a Gaussian of 0.1 eV, so edges are blurred and a wide band can show false dips. The colour scale is stretched at its low end, so that faint states show.

## The (011) face

The slab has 72 atoms in 3 repeats of the crystal, and as cut is 10.1 Å thick. No thicker one was run in DFT.

This is VASP's electrostatic energy of an electron, averaged over planes, on the slab's own zero. Each pair is a height above the slab's middle in Å and the energy in eV.

```
−12.29 3.939; −11.79 3.939; −11.29 3.939; −10.79 3.939; −10.29 3.939; −9.79 3.939; −9.29 3.937; −8.79 3.933; −8.29 3.921; −7.79 3.888; −7.29 3.800; −6.79 3.570; −6.29 2.984; −5.79 1.512; −5.29 −1.889; −4.79 −5.859; −4.29 −6.120; −3.79 −4.010; −3.29 −4.621; −2.79 −6.059; −2.29 −4.834; −1.79 −4.092; −1.29 −5.559; −0.79 −5.896; −0.29 −3.966; 0.21 −3.735; 0.71 −5.690; 1.21 −5.787; 1.71 −4.221; 2.21 −4.572; 2.71 −6.048; 3.21 −4.925; 3.71 −3.897; 4.21 −5.788; 4.71 −6.206; 5.21 −2.534; 5.71 1.137; 6.21 2.840; 6.71 3.512; 7.21 3.778; 7.71 3.880; 8.21 3.918; 8.71 3.932; 9.21 3.937; 9.71 3.939; 10.21 3.939; 10.71 3.939; 11.21 3.939; 11.71 3.939; 12.21 3.939
```

The vacuum level, read 1.5 Å from the cell's edge, is 3.939 eV. It changes by 0.000 eV over the next 0.7 Å inward.

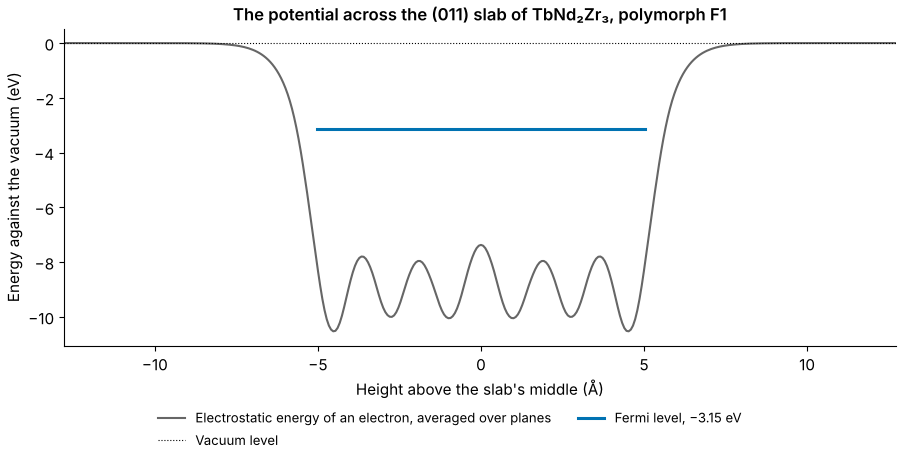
The potential across the (011) slab in r²SCAN+rVV10, with its Fermi level.

```
 E-fermi :   0.7891     XC(G=0):  -5.6710     alpha+bet : -5.4856
```

The slab's Fermi level is 0.789 eV, so its work function is 3.15 eV.

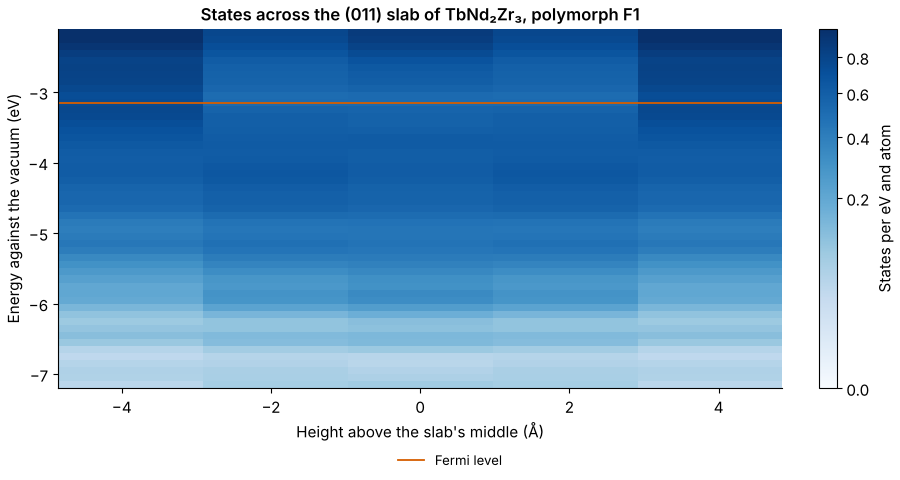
The density of states in slices across the (011) slab in r²SCAN+rVV10, counting only what lies within the atoms' spheres, with each atom shared between its two nearest slices. It comes from a 5×2×1 mesh with each level broadened by a Gaussian of 0.1 eV, so edges are blurred and a wide band can show false dips. The colour scale is stretched at its low end, so that faint states show.

To test the mesh, the starting geometry of (100) is run on 10×9×1 and on 13×12×1. The Fermi level and the planar averages, on each in turn:

```
 E-fermi :   2.7517     XC(G=0):  -7.6120     alpha+bet : -8.0492

−17.07 5.393; −15.57 5.392; −14.07 5.360; −12.57 4.738; −11.07 −1.563; −9.57 0.787; −8.07 −2.405; −6.57 0.309; −5.07 −0.828; −3.57 −6.875; −2.07 −6.605; −0.57 −7.932; 0.93 −8.716; 2.43 −9.209; 3.93 −9.018; 5.43 −1.412; 6.93 1.144; 8.43 −2.125; 9.93 −0.816; 11.43 0.571; 12.93 5.068; 14.43 5.378; 15.93 5.392; 17.43 5.393

 E-fermi :   2.7515     XC(G=0):  -7.6131     alpha+bet : -8.0492

−17.07 5.394; −15.57 5.392; −14.07 5.361; −12.57 4.738; −11.07 −1.562; −9.57 0.788; −8.07 −2.405; −6.57 0.309; −5.07 −0.829; −3.57 −6.876; −2.07 −6.606; −0.57 −7.933; 0.93 −8.717; 2.43 −9.210; 3.93 −9.020; 5.43 −1.412; 6.93 1.144; 8.43 −2.125; 9.93 −0.815; 11.43 0.572; 12.93 5.068; 14.43 5.378; 15.93 5.393; 17.43 5.393
```

The work function is 5.393 − (2.752) = 2.641 eV on the first, and 5.394 − (2.752) = 2.642 on the second.

## Result and limits

In r²SCAN+rVV10 the work function is 2.64 eV on (100), 3.47 eV on (001) and 3.15 eV on (011). On (100) a finer mesh changes it by 0.00 eV. Where a face was relaxed in DFT, its error bar adds that to its last step's change in quadrature, and leaves out the slab's thickness and the functional. The faces are clean and in vacuum. Water, adsorbates or another termination add dipoles, which would move these levels. Spin–orbit coupling is left out. The 4f shell of Tb and Nd is frozen in the core. (011) is at PET-OMat's geometry, and has no error bar.
